# Absorption with the atoms in motion: K3AgSe2O6, polymorph F2

The nominal charges in K3AgSe2O6 are K +1, Ag +1, Se +4 and O -2.

## Absorption with the atoms in motion, of K3AgSe2O6 in polymorph F2

Structure: F2-1 (P1), 36 atoms; these results are for that ordering alone

Displacing a supercell's atoms lets light drive transitions that the static crystal forbids, by momentum or by symmetry, and it shifts and smears the allowed ones. So the independent-particle spectrum of the main supercell of 144 atoms, from the calculation of the gap against temperature, is compared at rest and as displaced for 300 K. Each is VASP's, in r²SCAN+rVV10 at the held density, on a 2×2×2 mesh of 4 distinct wave vectors, with Gaussians of 0.1 eV. It is used up to 7.27 eV, within which the empty bands cover every transition. The density comes from one wave vector and the mesh need not have the crystal's symmetry, so directions that should be alike can differ a little.

### At rest

The least gap on the mesh is 3.2730 eV. VASP printed these diagonal components:

```
  frequency dependent IMAGINARY DIELECTRIC FUNCTION (independent particle, no local field effects) density-density
     E(ev)      X         Y         Z
    1.500000    0.000000    0.000000    0.000000
    1.600000    0.000000    0.000000    0.000000
    1.700000    0.000000    0.000000    0.000000
    1.800000    0.000000    0.000000    0.000000
    1.900000    0.000000    0.000000    0.000000
    2.000000    0.000000    0.000000    0.000000
    2.100000    0.000000    0.000000    0.000000
    2.200000    0.000000    0.000000    0.000000
    2.300000    0.000000    0.000000    0.000000
    2.400000    0.000000    0.000000    0.000000
    2.500000    0.000000    0.000000    0.000000
    2.600000    0.000000    0.000000    0.000000
    2.700000    0.000000    0.000000    0.000000
    2.800000    0.000000    0.000000    0.000000
    2.900000    0.000000    0.000000    0.000000
    3.000000    0.000000    0.000000    0.000000
    3.100000    0.000000    0.000000    0.000000
    3.200000    0.000010    0.000027    0.000000
    3.300000    0.001891    0.004950    0.000068
    3.400000    0.053644    0.129435    0.002848
    3.500000    0.258128    0.570001    0.028854
    3.600000    0.332219    0.713644    0.089387
    3.700000    0.196904    0.413597    0.094234
    3.800000    0.132969    0.210054    0.069194
    3.900000    0.229114    0.398068    0.098653
    4.000000    0.392863    0.652172    0.156623
    4.100000    0.364881    0.743491    0.313859
    4.200000    0.456216    0.688436    0.541201
    4.300000    0.692898    0.544776    0.596653
    4.400000    0.922797    0.691190    0.856147
    4.500000    0.986916    1.106866    1.226337
    4.600000    0.939861    1.323626    1.146578
    4.700000    1.257689    1.256714    1.170029
    4.800000    1.520620    1.167692    1.484344
    4.900000    1.872890    1.175837    2.301021
    5.000000    2.455028    1.139068    3.084795
    5.100000    2.981808    1.307575    3.142293
    5.200000    3.249909    1.494595    2.981813
    5.300000    3.035124    1.641629    3.290589
    5.400000    2.615984    1.677112    3.318011
    5.500000    2.367043    1.905906    3.056480
    5.600000    2.717629    2.018040    2.926192
    5.700000    2.821899    2.404511    3.197929
    5.800000    2.539981    2.908862    3.778718
    5.900000    2.686745    3.161159    3.736097
    6.000000    3.150677    3.144408    3.029302
    6.100000    3.307573    2.720609    2.690190
    6.200000    2.951072    2.443270    2.784568
    6.300000    2.559072    2.656144    2.610694
    6.400000    2.498909    2.627404    2.322376
    6.500000    2.455270    2.274564    2.137469
    6.600000    2.541886    2.022691    2.256685
    6.700000    2.725667    1.900816    2.448874
    6.800000    3.150295    2.018517    2.826129
    6.900000    3.159450    2.169723    3.042982
    7.000000    2.810244    2.191655    2.707518
    7.100000    2.952135    2.053027    2.525729
    7.200000    2.932744    1.757836    2.483962
```

### At 300 K, pattern 1, forward

The least gap on the mesh is 2.7239 eV. VASP printed these diagonal components:

```
  frequency dependent IMAGINARY DIELECTRIC FUNCTION (independent particle, no local field effects) density-density
     E(ev)      X         Y         Z
    1.500000    0.000000    0.000000    0.000000
    1.600000    0.000000    0.000000    0.000000
    1.700000    0.000000    0.000000    0.000000
    1.800000    0.000000    0.000000    0.000000
    1.900000    0.000000    0.000000    0.000000
    2.000000    0.000000    0.000000    0.000000
    2.100000    0.000000    0.000000    0.000000
    2.200000    0.000000    0.000000    0.000000
    2.300000    0.000000    0.000000    0.000000
    2.400000    0.000000    0.000004    0.000000
    2.500000    0.000018    0.001136    0.000068
    2.600000    0.000793    0.047420    0.002636
    2.700000    0.006314    0.294360    0.017916
    2.800000    0.017626    0.303508    0.027370
    2.900000    0.053992    0.129330    0.020923
    3.000000    0.094330    0.164267    0.024186
    3.100000    0.103972    0.179047    0.021919
    3.200000    0.136012    0.323034    0.028663
    3.300000    0.206176    0.546046    0.066185
    3.400000    0.232878    0.598671    0.146425
    3.500000    0.251176    0.603851    0.233662
    3.600000    0.273520    0.631491    0.249375
    3.700000    0.287497    0.633304    0.307343
    3.800000    0.382214    0.610467    0.355209
    3.900000    0.483319    0.700749    0.396167
    4.000000    0.554708    0.731018    0.465997
    4.100000    0.668542    0.745274    0.589172
    4.200000    0.778440    0.880983    0.714323
    4.300000    0.910619    1.022520    0.923261
    4.400000    1.210424    1.098437    1.268226
    4.500000    1.702749    1.209859    1.663595
    4.600000    2.080801    1.267653    1.963297
    4.700000    2.427426    1.243541    2.116333
    4.800000    2.934235    1.405400    2.355101
    4.900000    2.978290    1.578710    2.540696
    5.000000    2.583438    1.675771    2.795249
    5.100000    2.694411    1.768987    3.015592
    5.200000    2.797095    1.860686    3.181432
    5.300000    2.802161    1.989613    3.190867
    5.400000    2.726584    2.131768    3.076133
    5.500000    2.714600    2.243367    2.897952
    5.600000    2.758461    2.315139    2.921194
    5.700000    2.809770    2.213879    3.023148
    5.800000    2.746649    2.119889    2.991604
    5.900000    2.767421    2.279609    3.006903
    6.000000    2.728309    2.306698    3.013992
    6.100000    2.857195    2.236708    2.859127
    6.200000    2.850308    2.134653    2.770053
    6.300000    2.778315    2.042285    2.849489
    6.400000    2.820693    2.058484    2.925177
    6.500000    2.877761    2.218895    2.965939
    6.600000    2.878303    2.259865    2.848338
    6.700000    2.876062    2.132411    2.695279
    6.800000    2.803919    1.973850    2.588407
    6.900000    2.677998    1.793025    2.482709
    7.000000    2.694586    1.711568    2.562911
    7.100000    2.722075    1.656942    2.761471
    7.200000    2.686711    1.609668    2.828077
```

### At 300 K, pattern 1, reversed

The least gap on the mesh is 2.7831 eV. VASP printed these diagonal components:

```
  frequency dependent IMAGINARY DIELECTRIC FUNCTION (independent particle, no local field effects) density-density
     E(ev)      X         Y         Z
    1.500000    0.000000    0.000000    0.000000
    1.600000    0.000000    0.000000    0.000000
    1.700000    0.000000    0.000000    0.000000
    1.800000    0.000000    0.000000    0.000000
    1.900000    0.000000    0.000000    0.000000
    2.000000    0.000000    0.000000    0.000000
    2.100000    0.000000    0.000000    0.000000
    2.200000    0.000000    0.000000    0.000000
    2.300000    0.000000    0.000000    0.000000
    2.400000    0.000000    0.000000    0.000000
    2.500000    0.000002    0.000028    0.000001
    2.600000    0.000208    0.003731    0.000190
    2.700000    0.004400    0.071538    0.003855
    2.800000    0.023877    0.255740    0.014254
    2.900000    0.052117    0.435263    0.020991
    3.000000    0.106210    0.471308    0.032546
    3.100000    0.201213    0.378660    0.056916
    3.200000    0.260573    0.429643    0.087089
    3.300000    0.317650    0.366112    0.121791
    3.400000    0.281230    0.385348    0.194287
    3.500000    0.263939    0.450745    0.246724
    3.600000    0.311758    0.577941    0.324400
    3.700000    0.413711    0.670364    0.448298
    3.800000    0.494325    0.761893    0.508772
    3.900000    0.597372    0.790032    0.514076
    4.000000    0.787558    0.834777    0.605090
    4.100000    0.872034    0.881692    0.747114
    4.200000    0.962150    1.038791    0.908910
    4.300000    1.193554    1.109550    1.141477
    4.400000    1.422829    1.113961    1.313921
    4.500000    1.484525    1.105074    1.543918
    4.600000    1.665039    1.249927    1.882247
    4.700000    1.778516    1.379774    2.144656
    4.800000    1.782578    1.462347    2.236287
    4.900000    1.938799    1.611804    2.317184
    5.000000    2.347941    1.716558    2.392490
    5.100000    2.881737    1.745427    2.664348
    5.200000    3.420544    1.874888    3.029192
    5.300000    3.442598    2.031932    3.137303
    5.400000    3.131259    2.183508    3.059764
    5.500000    3.028830    2.299169    3.098060
    5.600000    3.001536    2.295522    3.197720
    5.700000    2.952562    2.262002    3.333073
    5.800000    2.879620    2.357207    3.375282
    5.900000    2.762866    2.450811    3.227152
    6.000000    2.647290    2.390162    2.993486
    6.100000    2.736502    2.317070    2.885345
    6.200000    2.846507    2.393002    2.843800
    6.300000    2.827544    2.496850    2.696841
    6.400000    2.788738    2.475459    2.620125
    6.500000    2.881901    2.332001    2.600498
    6.600000    2.892766    2.119854    2.558659
    6.700000    2.917471    2.016077    2.620536
    6.800000    2.945248    2.004951    2.731620
    6.900000    2.856085    1.999194    2.706511
    7.000000    2.844126    2.036119    2.705185
    7.100000    2.899495    1.995009    2.762044
    7.200000    2.968210    1.878440    2.754441
```

### At 300 K, pattern 2, forward

The least gap on the mesh is 2.0621 eV. VASP printed these diagonal components:

```
  frequency dependent IMAGINARY DIELECTRIC FUNCTION (independent particle, no local field effects) density-density
     E(ev)      X         Y         Z
    1.500000    0.000000    0.000000    0.000000
    1.600000    0.000000    0.000000    0.000000
    1.700000    0.000000    0.000000    0.000000
    1.800000    0.000136    0.000030    0.000002
    1.900000    0.010029    0.002230    0.000183
    2.000000    0.100727    0.022617    0.001854
    2.100000    0.139344    0.031389    0.002566
    2.200000    0.070565    0.008105    0.000592
    2.300000    0.234713    0.012691    0.000558
    2.400000    0.172694    0.027656    0.000979
    2.500000    0.024974    0.069347    0.003521
    2.600000    0.031373    0.067727    0.013825
    2.700000    0.105873    0.099472    0.067281
    2.800000    0.179055    0.129052    0.147231
    2.900000    0.124097    0.090150    0.082046
    3.000000    0.073385    0.081756    0.033514
    3.100000    0.114004    0.120569    0.042270
    3.200000    0.164884    0.262728    0.061701
    3.300000    0.226191    0.439929    0.103951
    3.400000    0.317469    0.526011    0.181657
    3.500000    0.366569    0.588221    0.210539
    3.600000    0.458983    0.564151    0.259026
    3.700000    0.561056    0.585728    0.337908
    3.800000    0.725104    0.686489    0.413165
    3.900000    0.852150    0.868127    0.540246
    4.000000    0.932371    1.004984    0.679414
    4.100000    1.057438    0.936875    0.815378
    4.200000    1.078186    0.908966    0.900533
    4.300000    1.310808    1.027552    1.086377
    4.400000    1.474854    1.093231    1.232411
    4.500000    1.624519    1.129101    1.394584
    4.600000    1.849304    1.188833    1.633776
    4.700000    2.099589    1.257897    2.038346
    4.800000    2.518638    1.331494    2.283092
    4.900000    2.892573    1.431018    2.582535
    5.000000    3.004169    1.580229    2.894102
    5.100000    2.979370    1.775803    3.160522
    5.200000    2.997382    1.944488    3.364524
    5.300000    2.928055    2.032720    3.315224
    5.400000    2.922914    2.032323    3.257605
    5.500000    2.905882    2.025150    3.120818
    5.600000    2.952840    2.113924    2.818566
    5.700000    3.016474    2.245503    2.704030
    5.800000    2.985538    2.178145    2.816803
    5.900000    2.918065    2.140581    2.854533
    6.000000    2.949653    2.249324    2.868761
    6.100000    2.865483    2.209366    2.820315
    6.200000    2.799165    2.108474    2.748481
    6.300000    2.847439    2.041815    2.751012
    6.400000    2.907898    2.101773    2.773175
    6.500000    2.859719    2.103095    2.699938
    6.600000    2.822914    2.069036    2.643499
    6.700000    2.845438    2.109744    2.643590
    6.800000    2.894488    2.113714    2.694313
    6.900000    2.896668    1.986525    2.602794
    7.000000    2.825784    1.886584    2.573356
    7.100000    2.771961    1.824598    2.549040
    7.200000    2.803027    1.708010    2.543730
```

### At 300 K, pattern 2, reversed

The least gap on the mesh is 2.6726 eV. VASP printed these diagonal components:

```
  frequency dependent IMAGINARY DIELECTRIC FUNCTION (independent particle, no local field effects) density-density
     E(ev)      X         Y         Z
    1.500000    0.000000    0.000000    0.000000
    1.600000    0.000000    0.000000    0.000000
    1.700000    0.000000    0.000000    0.000000
    1.800000    0.000000    0.000000    0.000000
    1.900000    0.000000    0.000000    0.000000
    2.000000    0.000000    0.000000    0.000000
    2.100000    0.000000    0.000000    0.000000
    2.200000    0.000000    0.000000    0.000000
    2.300000    0.000000    0.000000    0.000000
    2.400000    0.000010    0.000002    0.000000
    2.500000    0.001001    0.000187    0.000031
    2.600000    0.014732    0.002922    0.000407
    2.700000    0.033121    0.009533    0.001345
    2.800000    0.018297    0.026384    0.007996
    2.900000    0.014752    0.050286    0.022105
    3.000000    0.015831    0.098127    0.025585
    3.100000    0.048632    0.196848    0.043259
    3.200000    0.111682    0.342333    0.091605
    3.300000    0.218036    0.528092    0.124088
    3.400000    0.324803    0.692099    0.154418
    3.500000    0.335244    0.682053    0.212379
    3.600000    0.368205    0.777001    0.284872
    3.700000    0.432152    0.920411    0.342551
    3.800000    0.476212    0.877185    0.499016
    3.900000    0.521726    0.824728    0.652562
    4.000000    0.675161    0.856407    0.743581
    4.100000    0.846311    0.825501    0.889806
    4.200000    0.869291    0.879251    1.021909
    4.300000    0.964831    0.999156    1.114998
    4.400000    1.202679    1.094202    1.280207
    4.500000    1.467383    1.140816    1.488952
    4.600000    1.725555    1.280475    1.801877
    4.700000    2.035294    1.439509    2.087815
    4.800000    2.328472    1.566492    2.323974
    4.900000    2.607190    1.665583    2.445268
    5.000000    2.994207    1.746286    2.646770
    5.100000    3.163561    1.835772    2.943520
    5.200000    3.078560    1.946560    3.123268
    5.300000    3.040973    2.075055    3.158339
    5.400000    3.074938    2.213067    3.159717
    5.500000    2.950699    2.371248    3.067826
    5.600000    2.685280    2.453097    3.039852
    5.700000    2.608508    2.450404    3.135748
    5.800000    2.645157    2.359179    3.158116
    5.900000    2.677605    2.314705    3.003238
    6.000000    2.673699    2.370047    2.975951
    6.100000    2.645237    2.370873    2.907788
    6.200000    2.591960    2.389084    2.756547
    6.300000    2.644889    2.411147    2.656203
    6.400000    2.774422    2.311499    2.670078
    6.500000    2.858282    2.251430    2.682865
    6.600000    2.977397    2.241408    2.793157
    6.700000    2.914148    2.121997    3.011358
    6.800000    2.957851    1.888571    3.027521
    6.900000    3.107802    1.788939    2.972382
    7.000000    3.077396    1.804263    2.953693
    7.100000    3.048231    1.806392    2.925499
    7.200000    3.089564    1.738269    2.978196
```

### The onset and the weight

VASP's data file has the same curves more finely. Averaged over the three directions, over steps of 0.02 eV, and over each pair of arrangements, they are:

```
E (eV), at rest, pattern 1, pattern 2
1.82 0.0000 0.0000 0.0001
1.84 0.0000 0.0000 0.0002
1.86 0.0000 0.0000 0.0005
1.88 0.0000 0.0000 0.0011
1.90 0.0000 0.0000 0.0021
1.92 0.0000 0.0000 0.0039
1.94 0.0000 0.0000 0.0067
1.96 0.0000 0.0000 0.0106
1.98 0.0000 0.0000 0.0155
2.00 0.0000 0.0000 0.0209
2.02 0.0000 0.0000 0.0260
2.04 0.0000 0.0000 0.0300
2.06 0.0000 0.0000 0.0319
2.08 0.0000 0.0000 0.0315
2.10 0.0000 0.0000 0.0288
2.12 0.0000 0.0000 0.0245
2.14 0.0000 0.0000 0.0198
2.16 0.0000 0.0000 0.0158
2.18 0.0000 0.0000 0.0134
2.20 0.0000 0.0000 0.0134
2.22 0.0000 0.0000 0.0159
2.24 0.0000 0.0000 0.0209
2.26 0.0000 0.0000 0.0276
2.28 0.0000 0.0000 0.0348
2.30 0.0000 0.0000 0.0412
2.32 0.0000 0.0000 0.0453
2.34 0.0000 0.0000 0.0464
2.36 0.0000 0.0000 0.0442
2.38 0.0000 0.0000 0.0395
2.40 0.0000 0.0000 0.0336
2.42 0.0000 0.0000 0.0276
2.44 0.0000 0.0000 0.0227
2.46 0.0000 0.0000 0.0192
2.48 0.0000 0.0001 0.0173
2.50 0.0000 0.0002 0.0165
2.52 0.0000 0.0005 0.0166
2.54 0.0000 0.0012 0.0171
2.56 0.0000 0.0026 0.0180
2.58 0.0000 0.0051 0.0195
2.60 0.0000 0.0093 0.0219
2.62 0.0000 0.0158 0.0254
2.64 0.0000 0.0251 0.0302
2.66 0.0000 0.0371 0.0365
2.68 0.0000 0.0512 0.0442
2.70 0.0000 0.0664 0.0528
2.72 0.0000 0.0808 0.0618
2.74 0.0000 0.0928 0.0703
2.76 0.0000 0.1012 0.0774
2.78 0.0000 0.1057 0.0823
2.80 0.0000 0.1070 0.0845
2.82 0.0000 0.1065 0.0839
2.84 0.0000 0.1063 0.0809
2.86 0.0000 0.1078 0.0760
2.88 0.0000 0.1120 0.0700
2.90 0.0000 0.1189 0.0640
2.92 0.0000 0.1273 0.0585
2.94 0.0000 0.1357 0.0545
2.96 0.0000 0.1425 0.0524
2.98 0.0000 0.1469 0.0525
3.00 0.0000 0.1487 0.0548
3.02 0.0000 0.1488 0.0593
3.04 0.0000 0.1485 0.0657
3.06 0.0000 0.1492 0.0738
3.08 0.0000 0.1519 0.0834
3.10 0.0000 0.1571 0.0944
3.12 0.0000 0.1648 0.1068
3.14 0.0000 0.1745 0.1209
3.16 0.0000 0.1858 0.1367
3.18 0.0000 0.1981 0.1540
3.20 0.0000 0.2108 0.1725
3.22 0.0001 0.2237 0.1918
3.24 0.0002 0.2364 0.2116
3.26 0.0004 0.2486 0.2317
3.28 0.0010 0.2600 0.2522
3.30 0.0024 0.2706 0.2734
3.32 0.0054 0.2800 0.2948
3.34 0.0110 0.2882 0.3158
3.36 0.0212 0.2952 0.3353
3.38 0.0378 0.3011 0.3522
3.40 0.0625 0.3065 0.3659
3.42 0.0965 0.3118 0.3761
3.44 0.1390 0.3177 0.3835
3.46 0.1876 0.3246 0.3891
3.48 0.2379 0.3326 0.3940
3.50 0.2852 0.3417 0.3993
3.52 0.3251 0.3517 0.4058
3.54 0.3548 0.3621 0.4143
3.56 0.3734 0.3728 0.4249
3.58 0.3809 0.3837 0.4377
3.60 0.3778 0.3948 0.4521
3.62 0.3645 0.4063 0.4675
3.64 0.3416 0.4186 0.4834
3.66 0.3104 0.4317 0.4992
3.68 0.2735 0.4457 0.5147
3.70 0.2351 0.4601 0.5300
3.72 0.1993 0.4743 0.5453
3.74 0.1701 0.4875 0.5610
3.76 0.1497 0.4993 0.5775
3.78 0.1391 0.5096 0.5948
3.80 0.1380 0.5188 0.6129
3.82 0.1455 0.5279 0.6317
3.84 0.1608 0.5380 0.6510
3.86 0.1828 0.5500 0.6705
3.88 0.2103 0.5642 0.6901
3.90 0.2421 0.5804 0.7099
3.92 0.2764 0.5976 0.7300
3.94 0.3114 0.6151 0.7506
3.96 0.3448 0.6319 0.7717
3.98 0.3749 0.6479 0.7934
4.00 0.4002 0.6632 0.8153
4.02 0.4204 0.6785 0.8364
4.04 0.4360 0.6944 0.8556
4.06 0.4488 0.7116 0.8720
4.08 0.4610 0.7303 0.8851
4.10 0.4742 0.7507 0.8951
4.12 0.4897 0.7728 0.9028
4.14 0.5073 0.7968 0.9099
4.16 0.5262 0.8227 0.9180
4.18 0.5448 0.8507 0.9287
4.20 0.5618 0.8807 0.9433
4.22 0.5758 0.9124 0.9627
4.24 0.5864 0.9455 0.9871
4.26 0.5944 0.9795 1.0163
4.28 0.6018 1.0144 1.0491
4.30 0.6119 1.0502 1.0840
4.32 0.6289 1.0870 1.1186
4.34 0.6571 1.1246 1.1511
4.36 0.6992 1.1625 1.1802
4.38 0.7558 1.2003 1.2060
4.40 0.8237 1.2380 1.2296
4.42 0.8972 1.2760 1.2529
4.44 0.9683 1.3154 1.2780
4.46 1.0297 1.3575 1.3063
4.48 1.0760 1.4030 1.3386
4.50 1.1058 1.4517 1.3744
4.52 1.1211 1.5024 1.4129
4.54 1.1266 1.5529 1.4532
4.56 1.1281 1.6010 1.4945
4.58 1.1305 1.6451 1.5367
4.60 1.1370 1.6846 1.5801
4.62 1.1490 1.7200 1.6252
4.64 1.1657 1.7526 1.6726
4.66 1.1856 1.7841 1.7224
4.68 1.2068 1.8158 1.7741
4.70 1.2281 1.8485 1.8263
4.72 1.2498 1.8825 1.8778
4.74 1.2737 1.9180 1.9272
4.76 1.3030 1.9546 1.9736
4.78 1.3414 1.9920 2.0171
4.80 1.3917 2.0292 2.0586
4.82 1.4545 2.0648 2.0995
4.84 1.5283 2.0970 2.1407
4.86 1.6100 2.1240 2.1831
4.88 1.6959 2.1451 2.2266
4.90 1.7833 2.1607 2.2707
4.92 1.8711 2.1730 2.3146
4.94 1.9597 2.1854 2.3576
4.96 2.0493 2.2012 2.3992
4.98 2.1391 2.2232 2.4391
5.00 2.2258 2.2523 2.4775
5.02 2.3045 2.2880 2.5144
5.04 2.3701 2.3285 2.5496
5.06 2.4198 2.3717 2.5829
5.08 2.4540 2.4163 2.6141
5.10 2.4769 2.4618 2.6429
5.12 2.4940 2.5084 2.6692
5.14 2.5105 2.5562 2.6928
5.16 2.5294 2.6043 2.7131
5.18 2.5514 2.6511 2.7298
5.20 2.5754 2.6935 2.7422
5.22 2.5996 2.7285 2.7502
5.24 2.6219 2.7535 2.7544
5.26 2.6400 2.7673 2.7560
5.28 2.6518 2.7706 2.7569
5.30 2.6552 2.7654 2.7585
5.32 2.6487 2.7552 2.7617
5.34 2.6321 2.7432 2.7663
5.36 2.6061 2.7322 2.7712
5.38 2.5732 2.7238 2.7750
5.40 2.5371 2.7183 2.7766
5.42 2.5022 2.7153 2.7752
5.44 2.4729 2.7138 2.7706
5.46 2.4527 2.7132 2.7630
5.48 2.4430 2.7130 2.7527
5.50 2.4437 2.7138 2.7402
5.52 2.4531 2.7161 2.7262
5.54 2.4694 2.7206 2.7117
5.56 2.4917 2.7278 2.6979
5.58 2.5198 2.7374 2.6862
5.60 2.5544 2.7482 2.6775
5.62 2.5956 2.7585 2.6730
5.64 2.6429 2.7665 2.6729
5.66 2.6952 2.7705 2.6772
5.68 2.7507 2.7700 2.6847
5.70 2.8081 2.7656 2.6934
5.72 2.8660 2.7588 2.7009
5.74 2.9231 2.7518 2.7052
5.76 2.9781 2.7466 2.7047
5.78 3.0294 2.7443 2.6995
5.80 3.0755 2.7452 2.6903
5.82 3.1149 2.7482 2.6791
5.84 3.1470 2.7517 2.6678
5.86 3.1712 2.7539 2.6585
5.88 3.1870 2.7533 2.6529
5.90 3.1941 2.7489 2.6517
5.92 3.1920 2.7403 2.6551
5.94 3.1812 2.7279 2.6618
5.96 3.1624 2.7127 2.6699
5.98 3.1375 2.6961 2.6770
6.00 3.1079 2.6802 2.6810
6.02 3.0744 2.6666 2.6803
6.04 3.0371 2.6566 2.6747
6.06 2.9960 2.6508 2.6648
6.08 2.9517 2.6486 2.6516
6.10 2.9062 2.6487 2.6365
6.12 2.8621 2.6495 2.6205
6.14 2.8218 2.6497 2.6048
6.16 2.7862 2.6482 2.5899
6.18 2.7549 2.6447 2.5767
6.20 2.7264 2.6397 2.5658
6.22 2.6996 2.6337 2.5578
6.24 2.6741 2.6278 2.5532
6.26 2.6502 2.6226 2.5520
6.28 2.6284 2.6184 2.5541
6.30 2.6087 2.6153 2.5589
6.32 2.5900 2.6130 2.5657
6.34 2.5702 2.6114 2.5733
6.36 2.5468 2.6108 2.5807
6.38 2.5178 2.6118 2.5864
6.40 2.4826 2.6149 2.5896
6.42 2.4421 2.6205 2.5899
6.44 2.3990 2.6280 2.5877
6.46 2.3569 2.6361 2.5837
6.48 2.3195 2.6427 2.5794
6.50 2.2897 2.6458 2.5760
6.52 2.2695 2.6441 2.5747
6.54 2.2592 2.6368 2.5759
6.56 2.2579 2.6248 2.5795
6.58 2.2637 2.6095 2.5850
6.60 2.2739 2.5930 2.5912
6.62 2.2863 2.5774 2.5972
6.64 2.2997 2.5642 2.6020
6.66 2.3144 2.5542 2.6054
6.68 2.3330 2.5474 2.6072
6.70 2.3592 2.5431 2.6076
6.72 2.3970 2.5398 2.6071
6.74 2.4489 2.5360 2.6057
6.76 2.5142 2.5300 2.6034
6.78 2.5886 2.5208 2.6003
6.80 2.6645 2.5078 2.5960
6.82 2.7325 2.4913 2.5905
6.84 2.7835 2.4725 2.5838
6.86 2.8109 2.4529 2.5761
6.88 2.8122 2.4346 2.5678
6.90 2.7896 2.4196 2.5592
6.92 2.7494 2.4096 2.5507
6.94 2.7001 2.4056 2.5426
6.96 2.6500 2.4078 2.5348
6.98 2.6055 2.4151 2.5274
7.00 2.5705 2.4258 2.5202
7.02 2.5459 2.4378 2.5131
7.04 2.5305 2.4489 2.5062
7.06 2.5217 2.4576 2.4996
7.08 2.5161 2.4633 2.4933
7.10 2.5100 2.4660 2.4877
7.12 2.5001 2.4663 2.4830
7.14 2.4834 2.4648 2.4795
7.16 2.4589 2.4620 2.4774
7.18 2.4273 2.4583 2.4767
7.20 2.3915 2.4543 2.4768
7.22 2.3560 2.4503 2.4770
7.24 2.3258 2.4469 2.4762
```

Each is summed from zero, a row standing for 0.01 eV on either side, and the table gives the photon energy by which the area reaches each value. Areas are used since the mesh leaves spikes in the curve itself.

| Area under ε₂ from zero (eV) | Reached at rest by (eV) | At 300 K, pattern 1 (eV) | At 300 K, pattern 2 (eV) | Shift (meV) |
| --- | --- | --- | --- | --- |
| 0.01 | 3.463 | 2.772 | 2.338 | −908 ± 217 |
| 0.03 | 3.535 | 2.948 | 2.832 | −645 ± 58 |
| 0.1 | 3.778 | 3.318 | 3.356 | −441 ± 19 |
| 0.3 | 4.287 | 3.829 | 3.797 | −474 ± 16 |
| 1 | 4.904 | 4.567 | 4.523 | −359 ± 22 |
| 3 | 5.710 | 5.437 | 5.395 | −294 ± 21 |

The area in each window, in eV, shows how the motion changes the absorption there.

| Window (eV) | At rest | At 300 K |
| --- | --- | --- |
| 1.5 to 2.0 | 0.0000 | 0.0005 ± 0.0005 |
| 2.0 to 2.5 | 0.0000 | 0.0069 ± 0.0069 |
| 2.5 to 3.0 | 0.0000 | 0.0317 ± 0.0059 |
| 3.0 to 3.5 | 0.0189 | 0.1159 ± 0.0027 |
| 3.5 to 4.0 | 0.1345 | 0.2680 ± 0.0225 |
| 4.0 to 4.5 | 0.3226 | 0.5102 ± 0.0139 |
| 4.5 to 5.0 | 0.7179 | 0.9622 ± 0.0040 |
| 5.0 to 5.5 | 1.2611 | 1.3342 ± 0.0207 |
| 5.5 to 6.0 | 1.4423 | 1.3564 ± 0.0147 |
| 6.0 to 6.5 | 1.3420 | 1.3078 ± 0.0097 |
| 6.5 to 7.0 | 1.2519 | 1.2749 ± 0.0155 |

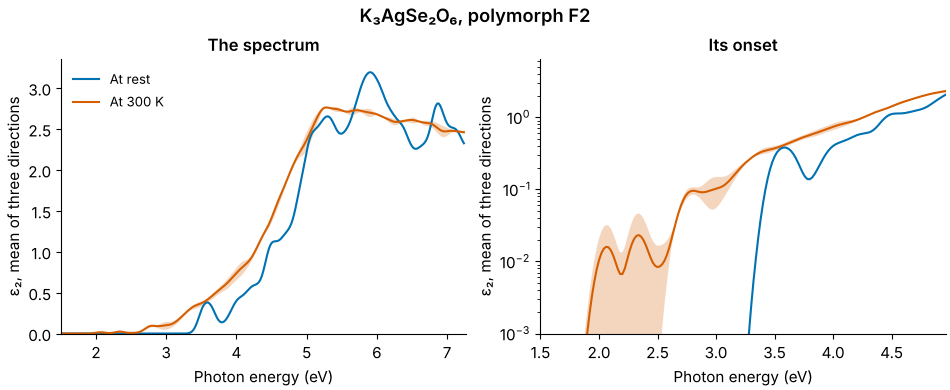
The imaginary part of the permittivity in a supercell of 144 atoms, at rest and displaced as at 300 K, on a linear and a logarithmic scale. The shading spans the two pairs of arrangements. Both curves have the same Gaussian smearing of 0.1 eV.

### Limits

The mesh's least gap at rest is 3.27 eV, against 3.22 eV at the wave vectors where the gap's shift is followed. A mesh this coarse can leave false peaks in either curve, and no finer one was tried.

The smallest areas can follow the smearing's tail and each arrangement's outermost levels, whose least gaps on the mesh are 2.72, 2.78, 2.06 and 2.67 eV. Those depend on the supercell's size, so these shifts aren't the gap's.

Electrons and holes don't interact, the gap is that of r²SCAN+rVV10, and spin–orbit coupling, thermal expansion and polar waves longer than the supercell are left out.

The bars are half the difference between two pairs of arrangements, and at least one in the last digit. They cover sampling alone, and two pairs can agree by chance.

The displacements are those of PET-MAD's harmonic phonons, and DFT's restoring work on them is 1.39 times the harmonic one.

### Wall time and hardware

VASP, r²SCAN+rVV10, self-consistent density and optical spectrum of a supercell of 144 atoms: a median of 83 min of wall time each (74 to 146 over 5 runs, to the nearest minute), on 60 virtual x86-64 CPUs of shared hosts, with one rank on each or on every other one
